# The melt: density, structure, diffusion, conductivity and viscosity: LaYb2Ge3F19, polymorph F2

The nominal charges in LaYb2Ge3F19 are La +3, Yb +2, Ge +4 and F -1.

Classical molecular dynamics of the melt in a learned interatomic potential, with diffusion from mean squared displacements and viscosity from the Green–Kubo relation. A melt has no memory of a polymorph, so this holds for the composition. The box holds 400 atoms for 82 ps, so the melt cannot part into two liquids or lose a gas as a real one might, and diffusion in so small a box is somewhat too slow. The nuclei are classical, and the potential has no explicit electrons.

A box of 400 atoms was melted at 1800 K and drawn out into a cube. Copies were run at 1.05, 1.2 and 1.35 times 1180 K, from which a slab of polymorph F2 showed signs of melting beside its melt in the runs on the crystal. The melting point may lie well below that. Each settled for 12 ps and was measured for 20 ps at zero pressure, and then ran for 50 ps at its mean volume with a weak thermostat. The time step was 2 fs.

A run is left out if it swelled to over 2.5 times the volume of the crystal at rest, as when something boils off, or if its volume drifted steadily by over 6% from the first three tenths of the measured stretch to the last three. So is any run hotter than one that swelled.

| T (K) | Volume over the crystal's | Drift (%) | Kept |
| --- | --- | --- | --- |
| 1240 | 1.36 ± 0.03 | 5.4 | yes |
| 1420 | 1.52 ± 0.06 | 10.8 | no |
| 1590 | 1.87 ± 0.10 | 13.9 | no |

At 1240 K the volume still changed by over 3%, so the values there are rough.

## Density and heat capacity

The enthalpy is measured from the crystal at rest, whose volume is 13.68 Å³ per atom. Errors are from five blocks, and are doubled, since a melt's blocks are correlated. The density is 1.66054 × 42.555/V, where 42.555 is the mean atomic mass.

| T set (K) | T found (K) | Enthalpy (meV/atom) | V (Å³/atom) | Density (g/cm³) |
| --- | --- | --- | --- | --- |
| 1240 | 1237 | 439.8 ± 11.4 | 18.63 ± 0.39 | 3.794 ± 0.079 |

A melt that is still settling, or boiling, shows a drift. These are successive tenths of each measured stretch, as the enthalpy and V.

| Tenth | 1240 K |
| --- | --- |
| 1 | 428.7, 18.09 |
| 2 | 433.9, 18.39 |
| 3 | 421.4, 18.30 |
| 4 | 428.5, 18.57 |
| 5 | 437.4, 18.47 |
| 6 | 436.1, 18.16 |
| 7 | 453.2, 18.54 |
| 8 | 453.0, 19.20 |
| 9 | 457.5, 19.23 |
| 10 | 448.5, 19.31 |

## Structure

g(r) is the density of one element's atoms at a distance r from another's, over their mean density. It was gathered in steps of 0.05 Å, and is printed in steps of 0.1 Å from the first that isn't empty.

At 1240 K:

| r (Å) | F–F | F–Ge | F–La | F–Yb | Ge–Ge | Ge–La | Ge–Yb | La–La | La–Yb | Yb–Yb |
| --- | --- | --- | --- | --- | --- | --- | --- | --- | --- | --- |
| 1.55 | 0 | 0.51 | 0 | 0 | 0 | 0 | 0 | 0 | 0 | 0 |
| 1.65 | 0 | 6.98 | 0 | 0 | 0 | 0 | 0 | 0 | 0 | 0 |
| 1.75 | 0 | 9.13 | 0 | 0 | 0 | 0 | 0 | 0 | 0 | 0 |
| 1.85 | 0 | 4.78 | 0 | 0.14 | 0 | 0 | 0 | 0 | 0 | 0 |
| 1.95 | 0 | 2.20 | 0.03 | 1.67 | 0 | 0 | 0 | 0 | 0 | 0 |
| 2.05 | 0.02 | 0.91 | 0.38 | 5.24 | 0 | 0 | 0 | 0 | 0 | 0 |
| 2.15 | 0.12 | 0.43 | 1.95 | 6.98 | 0 | 0 | 0 | 0 | 0 | 0 |
| 2.25 | 0.47 | 0.26 | 4.00 | 5.36 | 0 | 0 | 0 | 0 | 0 | 0 |
| 2.35 | 1.04 | 0.19 | 4.81 | 3.11 | 0 | 0 | 0 | 0 | 0 | 0 |
| 2.45 | 1.66 | 0.20 | 4.17 | 1.62 | 0 | 0 | 0 | 0 | 0 | 0 |
| 2.55 | 2.04 | 0.19 | 3.02 | 0.98 | 0 | 0 | 0 | 0 | 0 | 0 |
| 2.65 | 2.12 | 0.21 | 1.98 | 0.55 | 0 | 0 | 0 | 0 | 0 | 0 |
| 2.75 | 2.03 | 0.24 | 1.40 | 0.42 | 0 | 0 | 0 | 0 | 0 | 0 |
| 2.85 | 1.82 | 0.25 | 1.01 | 0.31 | 0 | 0 | 0.01 | 0 | 0 | 0 |
| 2.95 | 1.55 | 0.31 | 0.67 | 0.29 | 0 | 0 | 0 | 0 | 0 | 0 |
| 3.05 | 1.32 | 0.35 | 0.58 | 0.30 | 0.04 | 0 | 0.07 | 0 | 0 | 0.02 |
| 3.15 | 1.15 | 0.43 | 0.48 | 0.30 | 0.09 | 0.07 | 0.15 | 0 | 0 | 0.09 |
| 3.25 | 1.03 | 0.50 | 0.41 | 0.35 | 0.14 | 0.13 | 0.32 | 0 | 0.06 | 0.22 |
| 3.35 | 0.95 | 0.56 | 0.45 | 0.36 | 0.24 | 0.39 | 0.61 | 0 | 0.08 | 0.68 |
| 3.45 | 0.91 | 0.64 | 0.45 | 0.47 | 0.28 | 0.75 | 0.77 | 0.03 | 0.37 | 1.35 |
| 3.55 | 0.89 | 0.74 | 0.50 | 0.58 | 0.49 | 1.08 | 0.86 | 0.03 | 0.89 | 2.17 |
| 3.65 | 0.82 | 0.82 | 0.52 | 0.67 | 0.71 | 1.26 | 1.03 | 0.36 | 1.34 | 2.77 |
| 3.75 | 0.78 | 0.89 | 0.57 | 0.77 | 0.81 | 1.61 | 1.47 | 0.74 | 1.91 | 3.03 |
| 3.85 | 0.79 | 0.94 | 0.67 | 0.88 | 0.98 | 1.69 | 1.79 | 1.05 | 2.46 | 3.45 |
| 3.95 | 0.80 | 1.04 | 0.76 | 0.96 | 1.10 | 2.10 | 1.78 | 1.50 | 2.42 | 4.09 |
| 4.05 | 0.84 | 1.10 | 0.89 | 1.08 | 1.16 | 2.38 | 1.65 | 2.44 | 2.98 | 4.43 |
| 4.15 | 0.87 | 1.13 | 0.95 | 1.17 | 1.24 | 2.24 | 1.30 | 2.65 | 3.31 | 4.84 |
| 4.25 | 0.90 | 1.16 | 1.08 | 1.23 | 1.31 | 2.08 | 0.94 | 2.87 | 3.96 | 3.96 |
| 4.35 | 0.91 | 1.15 | 1.13 | 1.32 | 1.37 | 1.81 | 0.79 | 3.43 | 3.72 | 2.80 |
| 4.45 | 0.92 | 1.10 | 1.23 | 1.37 | 1.30 | 1.28 | 0.68 | 3.37 | 3.38 | 1.62 |
| 4.55 | 0.94 | 1.10 | 1.29 | 1.43 | 1.51 | 1.02 | 0.65 | 3.03 | 2.34 | 1.04 |
| 4.65 | 0.97 | 1.06 | 1.34 | 1.44 | 1.56 | 0.81 | 0.62 | 2.25 | 1.44 | 0.71 |
| 4.75 | 0.99 | 1.02 | 1.39 | 1.39 | 1.52 | 0.74 | 0.73 | 1.68 | 1.11 | 0.60 |
| 4.85 | 1.02 | 1.00 | 1.39 | 1.32 | 1.51 | 0.73 | 0.71 | 1.29 | 0.81 | 0.63 |
| 4.95 | 1.05 | 0.95 | 1.37 | 1.24 | 1.48 | 0.68 | 0.76 | 0.88 | 0.76 | 0.50 |
| 5.05 | 1.07 | 0.96 | 1.32 | 1.16 | 1.43 | 0.76 | 0.82 | 0.60 | 0.56 | 0.53 |
| 5.15 | 1.07 | 0.94 | 1.23 | 1.09 | 1.38 | 0.75 | 0.85 | 0.59 | 0.69 | 0.62 |
| 5.25 | 1.08 | 0.95 | 1.14 | 1.01 | 1.30 | 0.77 | 0.87 | 0.56 | 0.65 | 0.75 |
| 5.35 | 1.09 | 0.94 | 1.11 | 0.98 | 1.36 | 0.76 | 0.89 | 0.48 | 0.70 | 0.88 |
| 5.45 | 1.07 | 0.95 | 1.04 | 0.94 | 1.27 | 0.77 | 0.86 | 0.64 | 0.68 | 0.85 |
| 5.55 | 1.07 | 0.99 | 0.97 | 0.95 | 1.26 | 0.81 | 0.93 | 0.63 | 0.72 | 0.90 |
| 5.65 | 1.05 | 1.00 | 0.93 | 0.97 | 1.19 | 0.84 | 0.97 | 0.72 | 0.77 | 0.93 |
| 5.75 | 1.03 | 1.02 | 0.98 | 0.96 | 1.14 | 0.84 | 0.96 | 0.90 | 0.93 | 0.95 |
| 5.85 | 1.02 | 1.03 | 0.91 | 1.00 | 1.10 | 0.89 | 0.98 | 0.92 | 0.91 | 0.97 |
| 5.95 | 1.02 | 1.04 | 0.92 | 1.02 | 1.08 | 0.90 | 0.91 | 0.89 | 0.89 | 1.10 |

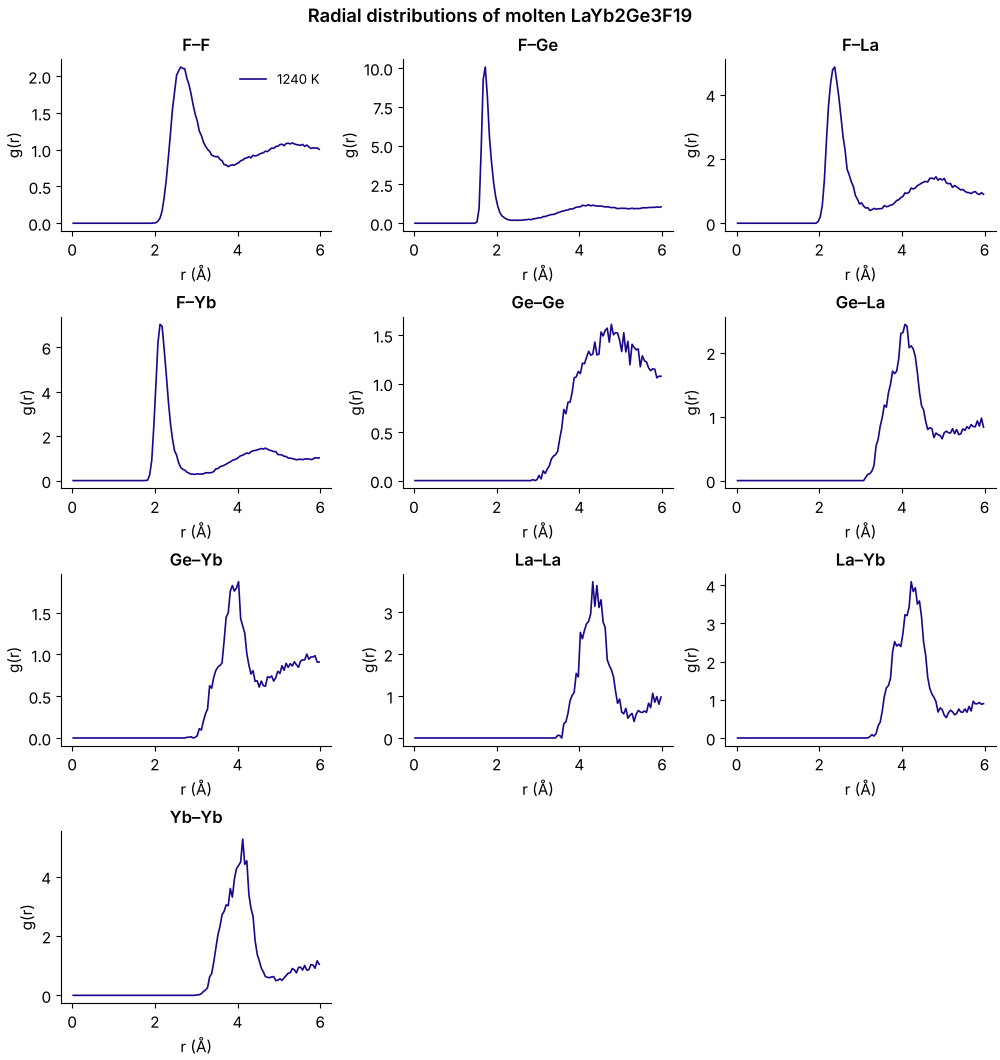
The radial distribution of each pair of elements in molten LaYb2Ge3F19, at 1240 K.

The number of neighbours is the integral of 4πr²ρ g(r) out to the minimum after the first peak, on the finer steps. A peak under 0.8 doesn't count, and a pair is left out unless g(r), smoothed, then falls to under 1 and under 0.6 of the peak within the range gathered.

| T (K) | Pair | Peak (Å) | Height | Minimum (Å) | Of the second round the first | Of the first round the second |
| --- | --- | --- | --- | --- | --- | --- |
| 1240 | F–F | 2.62 | 2.1 | 3.80 | 9.21 | 9.21 |
| 1240 | F–Ge | 1.73 | 10.1 | 2.50 | 0.67 | 4.22 |
| 1240 | F–La | 2.38 | 4.9 | 3.30 | 0.42 | 7.95 |
| 1240 | F–Yb | 2.12 | 7.0 | 3.00 | 0.72 | 6.85 |
| 1240 | Ge–La | 4.08 | 2.4 | 4.95 | 1.03 | 3.09 |
| 1240 | Ge–Yb | 4.03 | 1.9 | 4.60 | 1.24 | 1.86 |
| 1240 | La–La | 4.33 | 3.7 | 5.30 | 1.54 | 1.54 |
| 1240 | La–Yb | 4.23 | 4.1 | 5.10 | 3.28 | 1.64 |
| 1240 | Yb–Yb | 4.12 | 5.3 | 5.00 | 3.45 | 3.45 |

## Diffusion

The mean squared displacement of F, in Å²:

| Time (ps) | 1240 K |
| --- | --- |
| 0.1 | 0.50 |
| 0.2 | 1.04 |
| 0.3 | 1.54 |
| 0.4 | 2.01 |
| 0.7 | 3.19 |
| 1.2 | 4.69 |
| 1.9 | 6.34 |
| 3.1 | 8.83 |
| 5.0 | 12.39 |
| 7.5 | 16.94 |
| 10.0 | 21.32 |
| 12.5 | 25.26 |
| 15.0 | 29.13 |
| 17.5 | 32.84 |
| 20.0 | 37.32 |

The mean squared displacement of Ge, in Å²:

| Time (ps) | 1240 K |
| --- | --- |
| 0.1 | 0.21 |
| 0.2 | 0.58 |
| 0.3 | 0.97 |
| 0.4 | 1.36 |
| 0.7 | 2.35 |
| 1.2 | 3.67 |
| 1.9 | 5.16 |
| 3.1 | 7.60 |
| 5.0 | 11.06 |
| 7.5 | 15.35 |
| 10.0 | 19.46 |
| 12.5 | 22.91 |
| 15.0 | 26.24 |
| 17.5 | 29.35 |
| 20.0 | 33.13 |

The mean squared displacement of La, in Å²:

| Time (ps) | 1240 K |
| --- | --- |
| 0.1 | 0.14 |
| 0.2 | 0.31 |
| 0.3 | 0.45 |
| 0.4 | 0.59 |
| 0.7 | 0.94 |
| 1.2 | 1.36 |
| 1.9 | 1.77 |
| 3.1 | 2.49 |
| 5.0 | 3.63 |
| 7.5 | 5.22 |
| 10.0 | 6.74 |
| 12.5 | 8.26 |
| 15.0 | 9.53 |
| 17.5 | 10.99 |
| 20.0 | 12.08 |

The mean squared displacement of Yb, in Å²:

| Time (ps) | 1240 K |
| --- | --- |
| 0.1 | 0.12 |
| 0.2 | 0.27 |
| 0.3 | 0.41 |
| 0.4 | 0.53 |
| 0.7 | 0.84 |
| 1.2 | 1.21 |
| 1.9 | 1.62 |
| 3.1 | 2.31 |
| 5.0 | 3.42 |
| 7.5 | 4.73 |
| 10.0 | 6.05 |
| 12.5 | 7.09 |
| 15.0 | 8.16 |
| 17.5 | 9.04 |
| 20.0 | 10.57 |

D is a sixth of the slope between a tenth and four tenths of the run, with an error from resampling the atoms. The table has it in 10⁻⁵ cm²/s, which is a tenth of an Å²/ps.

| Element | 1240 K |
| --- | --- |
| F | 2.72 ± 0.13 |
| Ge | 2.40 ± 0.28 |
| La | 0.94 ± 0.12 |
| Yb | 0.77 ± 0.07 |

## Ionic conductivity

If the ions moved independently with their nominal charges, σ would be Σ N q² D / (V kT), which is 16.02 S/cm when q is in e, D in Å²/ps, V in Å³ and kT in eV. At 1240 K that is 16.02 × (304 × 1² × 0.2724 + 48 × 4² × 0.2405 + 16 × 3² × 0.0945 + 32 × 2² × 0.0766)/(7451 × 0.1069) = 5.85 S/cm. Ions that are bound in a complex move together and carry less. So the second value uses the growth of the squared total dipole, Σ q r, between 1 and 3 ps, in the place of 6 t Σ N q² D. Its error is from five blocks.

| T (K) | Independent (S/cm) | Dipole's growth over 6 t V (e²/Å ps) | Together (S/cm) |
| --- | --- | --- | --- |
| 1240 | 5.85 ± 0.44 | 8.60e-3 ± 2.31e-3 | 1.29 ± 0.35 |

## Viscosity

The viscosity is V/kT times the integral of a shear stress's correlation with itself. Five independent shear stresses were followed, each in two halves of the run, and the error is the standard error of those ten. The table has the integral in mPa s against its upper limit.

| Limit (ps) | 1240 K |
| --- | --- |
| 0.2 | 1.44 ± 0.10 |
| 0.4 | 1.87 ± 0.18 |
| 0.6 | 2.16 ± 0.22 |
| 0.8 | 2.32 ± 0.23 |
| 1.0 | 2.41 ± 0.26 |
| 1.2 | 2.51 ± 0.28 |
| 1.4 | 2.50 ± 0.28 |
| 1.6 | 2.54 ± 0.37 |
| 1.8 | 2.52 ± 0.41 |
| 2.0 | 2.58 ± 0.45 |
| 2.2 | 2.70 ± 0.49 |
| 2.4 | 2.77 ± 0.52 |
| 2.6 | 2.83 ± 0.54 |
| 2.8 | 2.81 ± 0.53 |
| 3.0 | 2.96 ± 0.55 |
| 3.2 | 3.04 ± 0.59 |
| 3.4 | 3.05 ± 0.60 |
| 3.6 | 3.17 ± 0.61 |
| 3.8 | 3.19 ± 0.59 |
| 4.0 | 3.29 ± 0.56 |

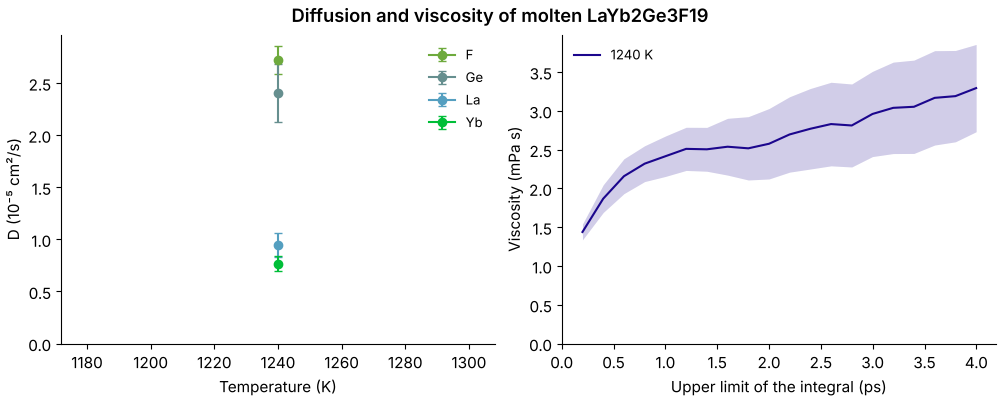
Each element's diffusion coefficient in molten LaYb2Ge3F19 at the one temperature that was kept (left), and the Green–Kubo integral of its shear stress with its standard error (right). Its noise grows with the limit, so a viscosity is read from the first stretch that rises by under 15%, if there is one, and leaves out any later drift.

Noise grows with the limit, so the value taken is the mean over the first stretch, from 0.6, 1, 1.4 or 2 ps to twice that, in which the integral rises by under 15%. Half that stretch's change is added to its error in quadrature. Failing such a stretch the last is used, and gives only a lower limit if the rise is larger than the error. At 1240 K it is 2.51 ± 0.35 mPa s, from 1 to 2 ps.

In the runs of the melt the potential warned, for 19% of the configurations, that its answers are less reliable.
